# Polymorphs under pressure: LuTa3SeBr22, polymorph S2

DFT here is VASP in r²SCAN+rVV10.

The nominal charges in LuTa3SeBr22 are Lu +3, Ta +5, Se +4 and Br -1.

## The polymorphs of LuTa3SeBr22 under pressure

Pressure favours the denser polymorph, since its free energy rises at a rate equal to its volume. All are counted from S2, which has the lowest free energy at 300 K among those calculated in DFT, though it need not have the lowest static energy. To first order, one that lies ΔF above it and differs in volume by ΔV overtakes it at P = −ΔF/ΔV, where one GPa times one Å³ is 6.2415 meV. The static energy ΔE gives a second estimate, without vibrations or the orderings' entropy.

No new runs are needed for this. A static energy is that of the polymorph's lowest state, as it was relaxed for the ranking in r²SCAN+rVV10, with no spin–orbit coupling, and a volume is the mean over its states by their shares at 300 K. The free energies are those of the polymorphs' ranking, which adds the learned potential's harmonic vibrations and the orderings' entropy to DFT's energies. A relaxation settles a volume only roughly, so a ΔV within a chosen 0.5%, here 0.156 Å³/atom, is taken to leave the crossing unresolved.

| polymorph | volume (Å³/atom) | ΔV (Å³/atom) | ΔF at 300 K (meV/atom) | static ΔE (meV/atom) | crossing at 300 K (GPa) | static crossing (GPa) |
| --- | --- | --- | --- | --- | --- | --- |
| S2 | 31.276 | 0.000 | 0.00 | 0.00 | — | — |
| S1 | 31.285 | +0.009 | +0.09 | -0.03 | unresolved | unresolved |
| S3 | 31.394 | +0.118 | +0.97 | +1.29 | unresolved | unresolved |
| S6 | 31.606 | +0.330 | +1.91 | +2.68 | none | none |
| S4 | 31.526 | +0.250 | +2.21 | +2.68 | none | none |
| S5 | 31.620 | +0.344 | +2.79 | +3.29 | none | none |
| S7 | 31.483 | +0.207 | +3.27 | +2.15 | none | none |
| S8 | 31.475 | +0.199 | +3.78 | +2.43 | none | none |
| F1 | 31.654 | +0.378 | +8.50 | +11.39 | none | none |
| S69 | 34.775 | +3.499 | +14.62 | +18.57 | none | none |
| S95 | 31.896 | +0.620 | +17.09 | +19.64 | none | none |
| S208 | 33.994 | +2.718 | +17.12 | +23.33 | none | none |
| S306 | 33.849 | +2.573 | +18.20 | +25.84 | none | none |
| S1132 | 34.362 | +3.086 | +25.45 | +37.54 | none | none |

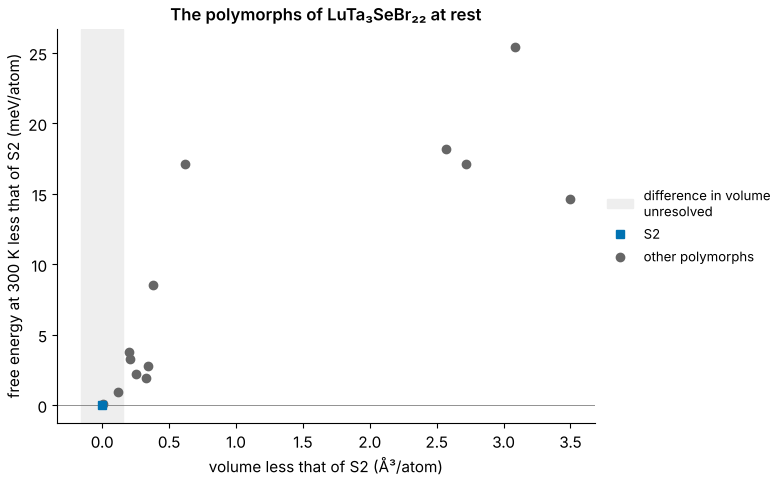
Each polymorph's free energy at 300 K against its static volume, both counted from those of S2. Pressure favours the points to the left.

First order neglects that two polymorphs may compress differently, so it holds only at a pressure that is small beside the bulk modulus. That of S2 is 12.5 GPa, and the order is followed to a fifth of it, 2.5 GPa. No polymorph that is more than 0.5% denser overtakes S2 at 300 K up to 2.5 GPa. Allowing for a volume that is up to 0.156 Å³/atom smaller than calculated, S1 might overtake S2 below 2.5 GPa.

### How far to trust it

The thermal terms are the learned potential's and harmonic, which is poor for a polymorph with soft modes, and nothing here measures their error. The volumes are static ones at rest, so thermal expansion is left out. Only polymorphs that were calculated in DFT are compared, so a denser one that is high at rest would be missed, and so would decomposition into other compounds.
